# The orderings of LiLaYGe3Se9Cl on framework F1

The nominal charges in LiLaYGe3Se9Cl are Li +1, La +3, Y +3, Ge +4, Se -2 and Cl -1. This lists ways in which its elements can be arranged on one framework, each relaxed, atoms and cell together. These energies come from a learned interatomic potential, not from DFT, and are for static structures at zero pressure.

Framework F1 was taken from state S1. In its cell of 64 atoms, Y and La share sites, which gives 70 arrangements. With the shared sites taken as alike it has space group Pm, and 2 symmetry operations map the cell on itself. Symmetry leaves 42 distinct ones, and all were relaxed.

The mean cell, in Å and degrees: a 12.064, b 12.185, c 15.216, α 90.0, β 90.0, γ 61.2
Its other atoms, in fractional coordinates:
Li 0.023 0.039 0.329
Li 0.753 0.132 0.424
Li 0.385 0.293 0.425
Li 0.023 0.039 0.519
Ge 0.018 0.516 0.547
Ge 0.018 0.517 0.301
Ge 0.481 0.002 0.551
Ge 0.481 0.001 0.297
Ge 0.541 0.471 0.799
Ge 0.548 0.466 0.549
Ge 0.014 0.527 0.050
Ge 0.014 0.527 0.798
Ge 0.483 0.000 0.049
Ge 0.484 0.000 0.799
Ge 0.549 0.466 0.300
Ge 0.542 0.470 0.049
Se 0.621 0.971 0.174
Se 0.010 0.397 0.424
Se 0.417 0.592 0.924
Se 0.417 0.589 0.672
Se 0.045 0.388 0.174
Se 0.620 0.969 0.424
Se 0.832 0.711 0.300
Se 0.833 0.711 0.549
Se 0.179 0.568 0.542
Se 0.189 0.557 0.795
Se 0.557 0.274 0.302
Se 0.554 0.276 0.548
Se 0.736 0.473 0.292
Se 0.736 0.473 0.557
Se 0.448 0.829 0.550
Se 0.446 0.830 0.801
Se 0.297 0.187 0.305
Se 0.297 0.188 0.544
Se 0.622 0.970 0.675
Se 0.041 0.392 0.924
Se 0.437 0.598 0.424
Se 0.417 0.587 0.176
Se 0.045 0.388 0.674
Se 0.621 0.970 0.924
Se 0.829 0.716 0.798
Se 0.829 0.717 0.050
Se 0.189 0.558 0.051
Se 0.177 0.571 0.307
Se 0.540 0.282 0.796
Se 0.542 0.281 0.050
Se 0.729 0.478 0.800
Se 0.729 0.478 0.049
Se 0.447 0.829 0.048
Se 0.448 0.828 0.298
Se 0.298 0.189 0.795
Se 0.298 0.189 0.052
Cl 0.909 0.195 0.424
Cl 0.155 0.874 0.425
Cl 0.879 0.971 0.546
Cl 0.879 0.971 0.303
The shared sites:
1 0.332 0.358 0.664
2 0.652 0.690 0.676
3 0.656 0.676 0.424
4 0.985 0.787 0.424
5 0.333 0.357 0.184
6 0.330 0.356 0.924
7 0.652 0.690 0.173
8 0.655 0.688 0.924

Each line gives the elements on the shared sites in that order, the space group before relaxing if it isn't P1, the number of arrangements that symmetry makes the same as this one, the relaxed volume in Å³/atom, and the energy in meV per atom above the lowest state of LiLaYGe3Se9Cl that the search found. 

La Y La Y La Y Y La, Pm, ×1, 30.67, +4.7
Y La Y Y Y La La La, Pm, ×1, 30.51, +11.0
La La Y Y La Y La Y, Pm, ×1, 30.60, +4.2
La La Y Y La La Y Y, ×2, 30.65, +2.8
Y La La Y La La Y Y, ×2, 30.60, +6.5
La La La Y Y Y Y La, ×2, 30.60, +8.2
Y La La La La Y Y Y, ×2, 30.66, +3.3
Y La Y La Y La Y La, ×2, 30.56, +6.5
La La Y La La Y Y Y, ×2, 30.68, +0.7
Y La Y La Y Y La La, Pm, ×1, 30.64, +7.5
Y Y La La Y La Y La, Pm, ×1, 30.55, +7.1
La Y La La La Y Y Y, Pm, ×1, 30.71, +0.2
Y La Y La Y La La Y, Pm, ×1, 30.62, +7.2
La Y Y La Y La Y La, ×2, 30.56, +3.3
La La La La Y Y Y Y, ×2, 30.60, +3.6
La La La Y Y La Y Y, ×2, 30.59, +6.8
Y La La Y La Y Y La, ×2, 30.62, +8.0
La La Y Y La Y Y La, ×2, 30.63, +3.0
La La La Y Y Y La Y, ×2, 30.59, +8.2
La Y La Y La La Y Y, Pm, ×1, 30.68, +3.1
La Y Y La La La Y Y, Pm, ×1, 30.70, 0.0
Y La La La Y Y La Y, Pm, ×1, 30.64, +7.7
La Y La La Y Y Y La, ×2, 30.63, +4.2
La La Y La Y Y La Y, ×2, 30.65, +4.7
Y La La La Y La Y Y, ×2, 30.63, +5.7
Y La Y La La Y Y La, ×2, 30.65, +3.3
La La Y La Y La Y Y, ×2, 30.63, +3.3
Y La Y Y La La Y La, ×2, 30.56, +6.6
La Y La Y Y La Y La, ×2, 30.58, +8.0
La La Y Y Y La La Y, ×2, 30.57, +7.4
Y La La Y Y La La Y, Pm, ×1, 30.57, +11.0
La Y Y Y La La Y La, Pm, ×1, 30.59, +3.0
Y La La Y Y Y La La, Pm, ×1, 30.60, +12.3
La La Y Y Y Y La La, ×2, 30.59, +7.5
La La La Y La Y Y Y, ×2, 30.66, +3.9
Y La La Y Y La Y La, ×2, 30.54, +11.4
La La Y Y Y La Y La, ×2, 30.53, +6.8
La La Y La Y Y Y La, ×2, 30.61, +3.6
Y La Y La La La Y Y, ×2, 30.66, +3.1
Y La La La Y Y Y La, ×2, 30.65, +7.5
La Y La La Y La Y Y, ×2, 30.64, +2.4
La Y Y La La Y Y La, Pm, ×1, 30.69, +0.3

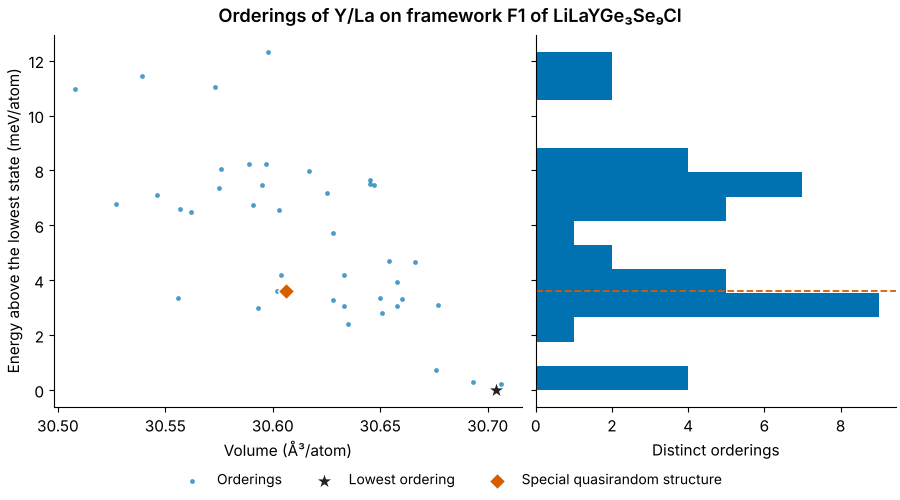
The 42 distinct orderings of Y/La in the 64-atom cell of framework F1 lie from 0.0 to +12.3 meV/atom once relaxed. The special quasirandom structure lies at +3.6. The mean over all arrangements is +5.4.
